# The electronic properties of each polymorph of Ba3Sr2PbSe6O18

The nominal charges in Ba3Sr2PbSe6O18 are Ba +2, Sr +2, Pb +2, Se +4 and O -2. A search with a learned interatomic potential found its low states, of which a few were chosen to stand for the rest. The states were relaxed in DFT (VASP 6.6.1, r²SCAN+rVV10, PAW, a cutoff of 600 eV, no spin-orbit coupling and no U), keeping their symmetry. They were picked by the potential's energies, as the lowest states of the close polymorphs and of some unlike ones, with samples of the orderings, so some low states are left out. The relaxations used a coarser k-mesh than the final energies and bands. A structure is given by its space group, its conventional cell in Å and degrees, and one atom of each site, with its Wyckoff position and fractional coordinates. Wave vectors and meshes refer to the primitive cell that was calculated, which isn't always the one printed. An atom's neighbours are those within 1.2 times the distance of its nearest, with each distance scaled by the two atoms' covalent radii, and any within the sum of those radii.

The states, with their space group (at a looser tolerance than in the listed structures), their energy in meV per atom above the lowest in DFT and in the learned potential, their volume in Å³/atom, and their r²SCAN+rVV10 gap in eV:
F1-1 (one ordering of polymorph F1), P1: 0.0, 0.0, 16.17, 4.16 (6.32 in the hybrid)
S18 (one ordering of polymorph F1), P-1: +1.2, +0.9, 16.18, 4.14 (6.33 in the hybrid)
F1-24 (an ordering of polymorph F1), P1: +1.9, +1.8, 16.19, 4.19 (6.35 in the hybrid)
F1-SQS (a special quasirandom structure of polymorph F1), P1: +2.5, +2.2, 16.20, 4.18 (6.34 in the hybrid)
F1-209 (an ordering of polymorph F1), P1: +2.8, +2.6, 16.19, 4.15 (6.31 in the hybrid)
F2-1 (one ordering of polymorph F2), P1: +9.3, +8.8, 16.34, 4.14 (6.29 in the hybrid)
F2-99 (an ordering of polymorph F2), P1: +11.5, +11.2, 16.35, 4.05 (6.16 in the hybrid)
F3-1 (one ordering of polymorph F3), P1: +11.7, +11.2, 16.36, 3.99 (6.11 in the hybrid)
F3-89 (an ordering of polymorph F3), P1: +12.7, +12.2, 16.38, 3.97 (6.12 in the hybrid)
F2-332 (an ordering of polymorph F2), P1: +12.9, +12.9, 16.32, 4.09 (6.22 in the hybrid)
F3-376 (an ordering of polymorph F3), P1: +13.6, +13.0, 16.39, 3.95 (6.08 in the hybrid)
F3-920 (an ordering of polymorph F3), P1: +14.7, +13.9, 16.36, 4.06 (6.21 in the hybrid)
S1347 (an ordered state), P1: +14.9, +15.1, 16.34, 4.04 (6.17 in the hybrid)
F2-712 (an ordering of polymorph F2), P1: +15.3, +15.2, 16.36, 4.19 (6.35 in the hybrid)
S1380 (an ordered state of polymorph S1379), P1: +16.5, +20.1, 16.31, 3.91 (5.99 in the hybrid)
S1369 (an ordered state), P1: +17.3, +17.8, 16.30, 4.23 (6.46 in the hybrid)
F4-a (one ordering of polymorph F4), P1: +64.3, +66.3, 16.48, 4.09 (6.19 in the hybrid)
F4-b (an ordering of polymorph F4), P1: +69.9, +74.5, 16.37, 3.78 (5.80 in the hybrid)
A state whose name ends in a letter was picked for DFT after the first search, and isn't in the final list of states.
The hybrid's share of exact exchange is 1/ε∞. For F2-1, F3-1, S1347, S1369, S1380, F4-a, F4-b, F3-89, F3-920, F2-99, F2-712, F3-376 and F2-332 it was taken from another low structure's ε∞. Any other ordering takes its framework's.

The polymorphs in DFT, with the static energy of the lowest state calculated for each, in meV per atom above the lowest of all and then against the competing mixture:
F1: 0.0, +1.7
F2: +9.3, +11.0
F3: +11.7, +13.4
S1347: +14.9, +16.6
S1379: +16.5, +18.2
S1369: +17.3, +19.0
F4: +64.3, +66.0
Of the potential's leading polymorphs, S1328 and S1343 have no DFT result.
In static DFT Ba3Sr2PbSe6O18 lies 1.7 meV/atom above PbSeO3, SrSeO3 and BaSeO3, which are DFT's lowest mixture of the solids that the potential put in a mixture at any temperature. With the potential's free energies shifted by DFT, the lowest polymorph with DFT and its free energy above the products in meV per atom are F1 at +1.4 at 100 K, F1 at -0.1 at 300 K, F1 at -2.1 at 450 K, F1 at -4.4 at 600 K and F1 at -9.1 at 900 K. On that basis, at 100, 300, 450 and 600 K Ba3Sr2PbSe6O18 is within 5 meV/atom of BaSeO3, PbSeO3 and SrSeO3, which is taken as too close to call; at 900 K it would not split into BaSeO3, PbSeO3 and SrSeO3.

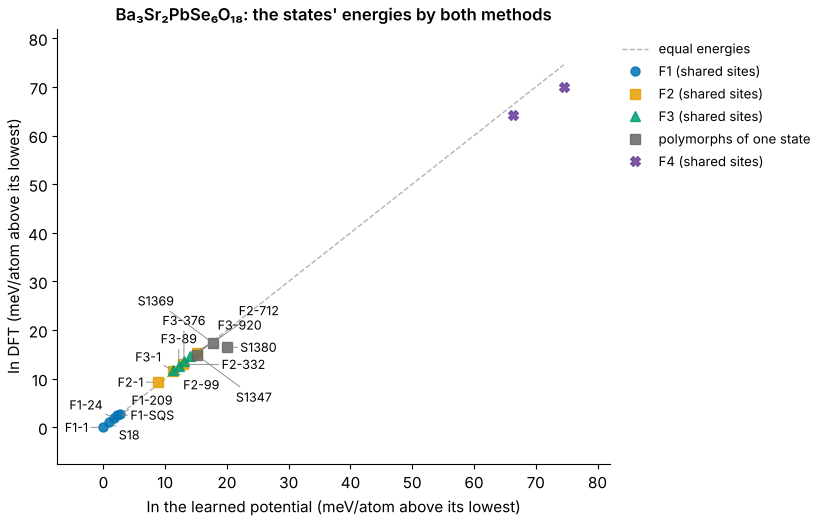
The static energies of the 18 states relaxed in r²SCAN+rVV10 against the learned potential's, by polymorph. Both put F1-1 lowest. After a common shift the two differ by 1.5 meV/atom, as a root mean square.

## Each polymorph's properties

Each polymorph has its own properties, averaged over its own orderings and no others. An ordering's share is the potential's, for all the orderings that it stands for, times the Boltzmann factor of what DFT changes in the energy of its cell. Where one ordering's DFT energy is rough, its polymorph keeps the potential's shares, and DFT moves no weight. An error of 1 meV per atom in a large cell is several kT, so DFT's shares can fall on one ordering by chance, and the average under the potential's own shares follows in brackets. The spread is that over the orderings. The polymorphs' properties are for static structures, with no thermal expansion and no shift of the gap by vibrations.

Polymorph F1 at 100 K: F1-1 100%. That is 1.0 effective orderings, and DFT moved 4.2% of the weight.
volume: 16.17 Å³/atom, spread 0.00 (16.17)
r²SCAN+rVV10 gap: 4.163 eV, spread 0.002 (4.162)
r²SCAN+rVV10 direct gap: 4.185 eV, spread 0.003 (4.184)
gap in the hybrid: 6.321 eV, spread 0.001 (6.322)
mean inverse hole mass: 0.16 per electron mass, spread 0.01 (0.17)
mean inverse electron mass: 0.21 per electron mass, spread 0.01 (0.22)
framework's ε∞: 3.45, spread 0.00 (3.45)

Polymorph F1 at 200 K: F1-1 85%, F1-24 8.1%, S18 5.6%, F1-209 1.8%. That is 1.4 effective orderings, and DFT moved 13% of the weight.
volume: 16.17 Å³/atom, spread 0.01 (16.18)
r²SCAN+rVV10 gap: 4.164 eV, spread 0.010 (4.162)
r²SCAN+rVV10 direct gap: 4.184 eV, spread 0.009 (4.180)
gap in the hybrid: 6.323 eV, spread 0.007 (6.324)
mean inverse hole mass: 0.17 per electron mass, spread 0.03 (0.18)
mean inverse electron mass: 0.21 per electron mass, spread 0.05 (0.23)
framework's ε∞: 3.45, spread 0.00 (3.45)

Polymorph F1 at 300 K: F1-1 42%, F1-24 29%, F1-209 22%, S18 6.9%. That is 3.2 effective orderings, and DFT moved 11% of the weight.
volume: 16.18 Å³/atom, spread 0.01 (16.18)
r²SCAN+rVV10 gap: 4.166 eV, spread 0.018 (4.163)
r²SCAN+rVV10 direct gap: 4.181 eV, spread 0.012 (4.178)
gap in the hybrid: 6.325 eV, spread 0.014 (6.325)
mean inverse hole mass: 0.17 per electron mass, spread 0.03 (0.18)
mean inverse electron mass: 0.22 per electron mass, spread 0.08 (0.23)
framework's ε∞: 3.45, spread 0.00 (3.45)

Polymorph F1 at 450 K: F1-209 56%, F1-24 29%, F1-1 11%, S18 3.5%. That is 2.4 effective orderings, and DFT moved 5.6% of the weight.
volume: 16.19 Å³/atom, spread 0.01 (16.19)
r²SCAN+rVV10 gap: 4.162 eV, spread 0.019 (4.160)
r²SCAN+rVV10 direct gap: 4.176 eV, spread 0.011 (4.175)
gap in the hybrid: 6.321 eV, spread 0.017 (6.319)
mean inverse hole mass: 0.17 per electron mass, spread 0.02 (0.17)
mean inverse electron mass: 0.24 per electron mass, spread 0.09 (0.25)
framework's ε∞: 3.45, spread 0.00 (3.45)

Polymorph F1 at 600 K: F1-209 71%, F1-24 23%, F1-1 4.3%, S18 1.9%. That is 1.8 effective orderings, and DFT moved 3.1% of the weight.
volume: 16.19 Å³/atom, spread 0.00 (16.19)
r²SCAN+rVV10 gap: 4.158 eV, spread 0.018 (4.157)
r²SCAN+rVV10 direct gap: 4.174 eV, spread 0.010 (4.174)
gap in the hybrid: 6.317 eV, spread 0.016 (6.316)
mean inverse hole mass: 0.17 per electron mass, spread 0.02 (0.17)
mean inverse electron mass: 0.26 per electron mass, spread 0.08 (0.26)
framework's ε∞: 3.45, spread 0.00 (3.45)

Polymorph F1 at 750 K: F1-209 78%, F1-24 18%, F1-1 2.3%, S18 1.2%. That is 1.6 effective orderings, and DFT moved 1.9% of the weight.
volume: 16.19 Å³/atom, spread 0.00 (16.19)
r²SCAN+rVV10 gap: 4.156 eV, spread 0.017 (4.155)
r²SCAN+rVV10 direct gap: 4.173 eV, spread 0.009 (4.173)
gap in the hybrid: 6.315 eV, spread 0.015 (6.314)
mean inverse hole mass: 0.17 per electron mass, spread 0.01 (0.17)
mean inverse electron mass: 0.27 per electron mass, spread 0.07 (0.27)
framework's ε∞: 3.45, spread 0.00 (3.45)

Polymorph F1 at 900 K: F1-209 82%, F1-24 15%, F1-1 1.5%. That is 1.4 effective orderings, and DFT moved 1.4% of the weight.
volume: 16.19 Å³/atom, spread 0.00 (16.19)
r²SCAN+rVV10 gap: 4.154 eV, spread 0.016 (4.154)
r²SCAN+rVV10 direct gap: 4.173 eV, spread 0.008 (4.172)
gap in the hybrid: 6.314 eV, spread 0.014 (6.313)
mean inverse hole mass: 0.17 per electron mass, spread 0.01 (0.17)
mean inverse electron mass: 0.27 per electron mass, spread 0.07 (0.27)
framework's ε∞: 3.45, spread 0.00 (3.45)

Polymorph F1 at 1050 K: F1-209 85%, F1-24 14%, F1-1 1.1%. That is 1.4 effective orderings, and DFT moved 1.0% of the weight.
volume: 16.19 Å³/atom, spread 0.00 (16.19)
r²SCAN+rVV10 gap: 4.154 eV, spread 0.015 (4.153)
r²SCAN+rVV10 direct gap: 4.172 eV, spread 0.008 (4.172)
gap in the hybrid: 6.313 eV, spread 0.013 (6.313)
mean inverse hole mass: 0.17 per electron mass, spread 0.01 (0.17)
mean inverse electron mass: 0.28 per electron mass, spread 0.07 (0.28)
framework's ε∞: 3.45, spread 0.00 (3.45)

Polymorph F1 at 1200 K: F1-209 86%, F1-24 12%. That is 1.3 effective orderings, and DFT moved 0.8% of the weight.
volume: 16.19 Å³/atom, spread 0.00 (16.19)
r²SCAN+rVV10 gap: 4.153 eV, spread 0.014 (4.153)
r²SCAN+rVV10 direct gap: 4.172 eV, spread 0.007 (4.172)
gap in the hybrid: 6.312 eV, spread 0.013 (6.312)
mean inverse hole mass: 0.17 per electron mass, spread 0.01 (0.17)
mean inverse electron mass: 0.28 per electron mass, spread 0.06 (0.28)
framework's ε∞: 3.45, spread 0.00 (3.45)

Polymorph F1 at 1500 K: F1-209 88%, F1-24 11%. That is 1.3 effective orderings, and DFT moved 0.6% of the weight.
volume: 16.19 Å³/atom, spread 0.00 (16.19)
r²SCAN+rVV10 gap: 4.152 eV, spread 0.013 (4.152)
r²SCAN+rVV10 direct gap: 4.171 eV, spread 0.007 (4.171)
gap in the hybrid: 6.312 eV, spread 0.012 (6.311)
mean inverse hole mass: 0.17 per electron mass, spread 0.01 (0.17)
mean inverse electron mass: 0.28 per electron mass, spread 0.06 (0.28)
framework's ε∞: 3.45, spread 0.00 (3.45)

Polymorph F1 at 1800 K: F1-209 89%, F1-24 10%. That is 1.2 effective orderings, and DFT moved 0.4% of the weight.
volume: 16.19 Å³/atom, spread 0.00 (16.19)
r²SCAN+rVV10 gap: 4.152 eV, spread 0.013 (4.152)
r²SCAN+rVV10 direct gap: 4.171 eV, spread 0.006 (4.171)
gap in the hybrid: 6.311 eV, spread 0.011 (6.311)
mean inverse hole mass: 0.17 per electron mass, spread 0.01 (0.17)
mean inverse electron mass: 0.28 per electron mass, spread 0.06 (0.28)
framework's ε∞: 3.45, spread 0.00 (3.45)

Polymorph F2 at 100 K: F2-1 100%. That is 1.0 effective orderings, and DFT moved 0.2% of the weight.
volume: 16.34 Å³/atom, spread 0.00 (16.34)
r²SCAN+rVV10 gap: 4.144 eV, spread 0.004 (4.144)
r²SCAN+rVV10 direct gap: 4.174 eV, spread 0.005 (4.174)
gap in the hybrid: 6.288 eV, spread 0.006 (6.288)
mean inverse hole mass: 0.20 per electron mass, spread 0.00 (0.20)
mean inverse electron mass: 0.31 per electron mass, spread 0.01 (0.31)

Polymorph F2 at 200 K: F2-1 89%, F2-99 11%. That is 1.2 effective orderings, and DFT moved 6.6% of the weight.
volume: 16.34 Å³/atom, spread 0.00 (16.34)
r²SCAN+rVV10 gap: 4.134 eV, spread 0.029 (4.140)
r²SCAN+rVV10 direct gap: 4.162 eV, spread 0.034 (4.169)
gap in the hybrid: 6.275 eV, spread 0.039 (6.283)
mean inverse hole mass: 0.19 per electron mass, spread 0.03 (0.19)
mean inverse electron mass: 0.29 per electron mass, spread 0.05 (0.30)

Polymorph F2 at 300 K: F2-1 63%, F2-99 33%, F2-332 4.0%. That is 2.0 effective orderings, and DFT moved 15% of the weight.
volume: 16.34 Å³/atom, spread 0.01 (16.34)
r²SCAN+rVV10 gap: 4.111 eV, spread 0.044 (4.124)
r²SCAN+rVV10 direct gap: 4.135 eV, spread 0.052 (4.150)
gap in the hybrid: 6.244 eV, spread 0.059 (6.261)
mean inverse hole mass: 0.17 per electron mass, spread 0.04 (0.18)
mean inverse electron mass: 0.26 per electron mass, spread 0.09 (0.28)

Polymorph F2 at 450 K: F2-99 48%, F2-1 31%, F2-332 19%, F2-712 2.1%. That is 2.8 effective orderings, and DFT moved 13% of the weight.
volume: 16.34 Å³/atom, spread 0.01 (16.34)
r²SCAN+rVV10 gap: 4.090 eV, spread 0.043 (4.098)
r²SCAN+rVV10 direct gap: 4.109 eV, spread 0.049 (4.119)
gap in the hybrid: 6.217 eV, spread 0.058 (6.227)
mean inverse hole mass: 0.16 per electron mass, spread 0.05 (0.16)
mean inverse electron mass: 0.27 per electron mass, spread 0.13 (0.26)

Polymorph F2 at 600 K: F2-99 44%, F2-332 31%, F2-1 16%, F2-712 8.3%. That is 3.1 effective orderings, and DFT moved 9.0% of the weight.
volume: 16.34 Å³/atom, spread 0.01 (16.34)
r²SCAN+rVV10 gap: 4.089 eV, spread 0.044 (4.091)
r²SCAN+rVV10 direct gap: 4.105 eV, spread 0.046 (4.108)
gap in the hybrid: 6.218 eV, spread 0.060 (6.220)
mean inverse hole mass: 0.16 per electron mass, spread 0.05 (0.16)
mean inverse electron mass: 0.29 per electron mass, spread 0.16 (0.28)

Polymorph F2 at 750 K: F2-332 37%, F2-99 37%, F2-712 17%, F2-1 10%. That is 3.2 effective orderings, and DFT moved 7.2% of the weight.
volume: 16.34 Å³/atom, spread 0.02 (16.34)
r²SCAN+rVV10 gap: 4.097 eV, spread 0.049 (4.096)
r²SCAN+rVV10 direct gap: 4.111 eV, spread 0.048 (4.111)
gap in the hybrid: 6.229 eV, spread 0.067 (6.228)
mean inverse hole mass: 0.17 per electron mass, spread 0.04 (0.17)
mean inverse electron mass: 0.31 per electron mass, spread 0.16 (0.29)

Polymorph F2 at 900 K: F2-332 38%, F2-99 30%, F2-712 26%, F2-1 6.2%. That is 3.3 effective orderings, and DFT moved 5.4% of the weight.
volume: 16.34 Å³/atom, spread 0.02 (16.34)
r²SCAN+rVV10 gap: 4.106 eV, spread 0.054 (4.105)
r²SCAN+rVV10 direct gap: 4.119 eV, spread 0.050 (4.118)
gap in the hybrid: 6.243 eV, spread 0.073 (6.241)
mean inverse hole mass: 0.17 per electron mass, spread 0.04 (0.17)
mean inverse electron mass: 0.31 per electron mass, spread 0.16 (0.30)

Polymorph F2 at 1050 K: F2-332 37%, F2-712 34%, F2-99 25%, F2-1 4.3%. That is 3.2 effective orderings, and DFT moved 4.0% of the weight.
volume: 16.34 Å³/atom, spread 0.02 (16.34)
r²SCAN+rVV10 gap: 4.115 eV, spread 0.056 (4.114)
r²SCAN+rVV10 direct gap: 4.126 eV, spread 0.051 (4.125)
gap in the hybrid: 6.255 eV, spread 0.076 (6.253)
mean inverse hole mass: 0.18 per electron mass, spread 0.04 (0.17)
mean inverse electron mass: 0.31 per electron mass, spread 0.16 (0.30)

Polymorph F2 at 1200 K: F2-712 41%, F2-332 35%, F2-99 21%, F2-1 3.2%. That is 3.0 effective orderings, and DFT moved 3.0% of the weight.
volume: 16.34 Å³/atom, spread 0.02 (16.34)
r²SCAN+rVV10 gap: 4.123 eV, spread 0.058 (4.122)
r²SCAN+rVV10 direct gap: 4.133 eV, spread 0.052 (4.132)
gap in the hybrid: 6.266 eV, spread 0.077 (6.264)
mean inverse hole mass: 0.18 per electron mass, spread 0.04 (0.18)
mean inverse electron mass: 0.30 per electron mass, spread 0.15 (0.30)

Polymorph F2 at 1500 K: F2-712 52%, F2-332 31%, F2-99 15%, F2-1 2.0%. That is 2.6 effective orderings, and DFT moved 1.8% of the weight.
volume: 16.34 Å³/atom, spread 0.02 (16.34)
r²SCAN+rVV10 gap: 4.135 eV, spread 0.057 (4.134)
r²SCAN+rVV10 direct gap: 4.144 eV, spread 0.051 (4.143)
gap in the hybrid: 6.282 eV, spread 0.076 (6.281)
mean inverse hole mass: 0.18 per electron mass, spread 0.03 (0.18)
mean inverse electron mass: 0.29 per electron mass, spread 0.15 (0.29)

Polymorph F2 at 1800 K: F2-712 59%, F2-332 27%, F2-99 12%, F2-1 1.4%. That is 2.3 effective orderings, and DFT moved 1.2% of the weight.
volume: 16.34 Å³/atom, spread 0.02 (16.34)
r²SCAN+rVV10 gap: 4.143 eV, spread 0.056 (4.143)
r²SCAN+rVV10 direct gap: 4.151 eV, spread 0.050 (4.151)
gap in the hybrid: 6.293 eV, spread 0.074 (6.292)
mean inverse hole mass: 0.18 per electron mass, spread 0.03 (0.18)
mean inverse electron mass: 0.28 per electron mass, spread 0.14 (0.28)

Polymorph F3 at 100 K: F3-1 77%, F3-89 23%. That is 1.6 effective orderings, and DFT moved 8.6% of the weight.
volume: 16.37 Å³/atom, spread 0.01 (16.36)
r²SCAN+rVV10 gap: 3.984 eV, spread 0.005 (3.985)
r²SCAN+rVV10 direct gap: 3.986 eV, spread 0.002 (3.986)
gap in the hybrid: 6.114 eV, spread 0.005 (6.113)
mean inverse hole mass: 0.14 per electron mass, spread 0.01 (0.15)
mean inverse electron mass: 0.35 per electron mass, spread 0.11 (0.33)

Polymorph F3 at 200 K: F3-89 57%, F3-1 35%, F3-376 7.3%. That is 2.2 effective orderings, and DFT moved 6.7% of the weight.
volume: 16.37 Å³/atom, spread 0.01 (16.37)
r²SCAN+rVV10 gap: 3.977 eV, spread 0.012 (3.978)
r²SCAN+rVV10 direct gap: 3.982 eV, spread 0.011 (3.983)
gap in the hybrid: 6.116 eV, spread 0.014 (6.116)
mean inverse hole mass: 0.13 per electron mass, spread 0.02 (0.13)
mean inverse electron mass: 0.46 per electron mass, spread 0.13 (0.44)

Polymorph F3 at 300 K: F3-89 57%, F3-376 21%, F3-1 18%, F3-920 3.9%. That is 2.5 effective orderings, and DFT moved 4.4% of the weight.
volume: 16.38 Å³/atom, spread 0.01 (16.38)
r²SCAN+rVV10 gap: 3.974 eV, spread 0.021 (3.976)
r²SCAN+rVV10 direct gap: 3.979 eV, spread 0.023 (3.981)
gap in the hybrid: 6.115 eV, spread 0.026 (6.116)
mean inverse hole mass: 0.13 per electron mass, spread 0.02 (0.13)
mean inverse electron mass: 0.48 per electron mass, spread 0.11 (0.46)

Polymorph F3 at 450 K: F3-89 45%, F3-376 33%, F3-920 13%, F3-1 8.6%. That is 3.0 effective orderings, and DFT moved 4.3% of the weight.
volume: 16.38 Å³/atom, spread 0.01 (16.38)
r²SCAN+rVV10 gap: 3.977 eV, spread 0.034 (3.981)
r²SCAN+rVV10 direct gap: 3.982 eV, spread 0.036 (3.986)
gap in the hybrid: 6.119 eV, spread 0.041 (6.122)
mean inverse hole mass: 0.13 per electron mass, spread 0.02 (0.13)
mean inverse electron mass: 0.46 per electron mass, spread 0.10 (0.45)

Polymorph F3 at 600 K: F3-376 37%, F3-89 36%, F3-920 22%, F3-1 5.3%. That is 3.2 effective orderings, and DFT moved 4.2% of the weight.
volume: 16.38 Å³/atom, spread 0.01 (16.38)
r²SCAN+rVV10 gap: 3.983 eV, spread 0.042 (3.987)
r²SCAN+rVV10 direct gap: 3.988 eV, spread 0.044 (3.992)
gap in the hybrid: 6.125 eV, spread 0.049 (6.129)
mean inverse hole mass: 0.13 per electron mass, spread 0.02 (0.13)
mean inverse electron mass: 0.45 per electron mass, spread 0.10 (0.44)

Polymorph F3 at 750 K: F3-376 38%, F3-89 30%, F3-920 29%, F3-1 3.7%. That is 3.2 effective orderings, and DFT moved 3.8% of the weight.
volume: 16.38 Å³/atom, spread 0.01 (16.38)
r²SCAN+rVV10 gap: 3.988 eV, spread 0.046 (3.991)
r²SCAN+rVV10 direct gap: 3.993 eV, spread 0.048 (3.997)
gap in the hybrid: 6.130 eV, spread 0.054 (6.134)
mean inverse hole mass: 0.13 per electron mass, spread 0.01 (0.13)
mean inverse electron mass: 0.43 per electron mass, spread 0.09 (0.43)

Polymorph F3 at 900 K: F3-376 38%, F3-920 34%, F3-89 26%, F3-1 2.9%. That is 3.1 effective orderings, and DFT moved 3.4% of the weight.
volume: 16.38 Å³/atom, spread 0.01 (16.38)
r²SCAN+rVV10 gap: 3.992 eV, spread 0.048 (3.995)
r²SCAN+rVV10 direct gap: 3.997 eV, spread 0.050 (4.000)
gap in the hybrid: 6.135 eV, spread 0.056 (6.138)
mean inverse hole mass: 0.13 per electron mass, spread 0.01 (0.13)
mean inverse electron mass: 0.42 per electron mass, spread 0.09 (0.42)

Polymorph F3 at 1050 K: F3-920 38%, F3-376 37%, F3-89 23%, F3-1 2.4%. That is 3.0 effective orderings, and DFT moved 3.0% of the weight.
volume: 16.38 Å³/atom, spread 0.01 (16.38)
r²SCAN+rVV10 gap: 3.995 eV, spread 0.049 (3.998)
r²SCAN+rVV10 direct gap: 4.000 eV, spread 0.052 (4.003)
gap in the hybrid: 6.138 eV, spread 0.058 (6.142)
mean inverse hole mass: 0.13 per electron mass, spread 0.01 (0.13)
mean inverse electron mass: 0.42 per electron mass, spread 0.09 (0.41)

Polymorph F3 at 1200 K: F3-920 40%, F3-376 36%, F3-89 21%, F3-1 2.1%. That is 2.9 effective orderings, and DFT moved 2.7% of the weight.
volume: 16.38 Å³/atom, spread 0.01 (16.38)
r²SCAN+rVV10 gap: 3.998 eV, spread 0.050 (4.000)
r²SCAN+rVV10 direct gap: 4.003 eV, spread 0.053 (4.005)
gap in the hybrid: 6.141 eV, spread 0.059 (6.144)
mean inverse hole mass: 0.13 per electron mass, spread 0.01 (0.13)
mean inverse electron mass: 0.41 per electron mass, spread 0.09 (0.41)

Polymorph F3 at 1500 K: F3-920 44%, F3-376 35%, F3-89 18%, F3-1 1.7%. That is 2.8 effective orderings, and DFT moved 2.2% of the weight.
volume: 16.38 Å³/atom, spread 0.01 (16.38)
r²SCAN+rVV10 gap: 4.001 eV, spread 0.051 (4.003)
r²SCAN+rVV10 direct gap: 4.006 eV, spread 0.053 (4.008)
gap in the hybrid: 6.145 eV, spread 0.060 (6.147)
mean inverse hole mass: 0.13 per electron mass, spread 0.01 (0.13)
mean inverse electron mass: 0.41 per electron mass, spread 0.08 (0.40)

Polymorph F3 at 1800 K: F3-920 47%, F3-376 35%, F3-89 17%, F3-1 1.5%. That is 2.7 effective orderings, and DFT moved 1.8% of the weight.
volume: 16.38 Å³/atom, spread 0.01 (16.37)
r²SCAN+rVV10 gap: 4.004 eV, spread 0.051 (4.005)
r²SCAN+rVV10 direct gap: 4.009 eV, spread 0.054 (4.011)
gap in the hybrid: 6.148 eV, spread 0.060 (6.150)
mean inverse hole mass: 0.13 per electron mass, spread 0.01 (0.13)
mean inverse electron mass: 0.40 per electron mass, spread 0.08 (0.40)

Polymorph S1347, which is taken as one ordered structure:
volume: 16.34 Å³/atom
r²SCAN+rVV10 gap: 4.036 eV
r²SCAN+rVV10 direct gap: 4.070 eV
gap in the hybrid: 6.174 eV
mean inverse hole mass: 0.12 per electron mass
mean inverse electron mass: 0.16 per electron mass

Polymorph S1379, which is taken as one ordered structure, from its state S1380:
volume: 16.31 Å³/atom
r²SCAN+rVV10 gap: 3.907 eV
r²SCAN+rVV10 direct gap: 3.994 eV
gap in the hybrid: 5.992 eV
mean inverse hole mass: 0.40 per electron mass
mean inverse electron mass: 0.23 per electron mass

Polymorph S1369, which is taken as one ordered structure:
volume: 16.30 Å³/atom
r²SCAN+rVV10 gap: 4.228 eV
r²SCAN+rVV10 direct gap: 4.231 eV
gap in the hybrid: 6.455 eV
mean inverse hole mass: 0.23 per electron mass
mean inverse electron mass: 0.35 per electron mass

Polymorph F4 at 100 K: F4-a 100%. That is 1.0 effective orderings, and DFT moved under 0.05% of the weight.
volume: 16.48 Å³/atom, spread 0.00 (16.48)
r²SCAN+rVV10 gap: 4.093 eV, spread 0.003 (4.093)
r²SCAN+rVV10 direct gap: 4.122 eV, spread 0.003 (4.122)
gap in the hybrid: 6.189 eV, spread 0.004 (6.189)
mean inverse hole mass: 0.25 per electron mass, spread 0.00 (0.25)
mean inverse electron mass: 0.29 per electron mass, spread 0.00 (0.29)

Polymorph F4 at 200 K: F4-a 98%, F4-b 1.8%. That is 1.0 effective orderings, and DFT moved 1.8% of the weight.
volume: 16.48 Å³/atom, spread 0.01 (16.48)
r²SCAN+rVV10 gap: 4.087 eV, spread 0.042 (4.093)
r²SCAN+rVV10 direct gap: 4.116 eV, spread 0.042 (4.122)
gap in the hybrid: 6.182 eV, spread 0.052 (6.189)
mean inverse hole mass: 0.26 per electron mass, spread 0.04 (0.25)
mean inverse electron mass: 0.28 per electron mass, spread 0.02 (0.29)

Polymorph F4 at 300 K: F4-a 90%, F4-b 10%. That is 1.2 effective orderings, and DFT moved 10% of the weight.
volume: 16.47 Å³/atom, spread 0.03 (16.48)
r²SCAN+rVV10 gap: 4.061 eV, spread 0.095 (4.093)
r²SCAN+rVV10 direct gap: 4.090 eV, spread 0.094 (4.122)
gap in the hybrid: 6.149 eV, spread 0.118 (6.189)
mean inverse hole mass: 0.28 per electron mass, spread 0.08 (0.25)
mean inverse electron mass: 0.27 per electron mass, spread 0.05 (0.29)

Polymorph F4 at 450 K: F4-a 71%, F4-b 29%. That is 1.7 effective orderings, and DFT moved 28% of the weight.
volume: 16.45 Å³/atom, spread 0.05 (16.48)
r²SCAN+rVV10 gap: 4.002 eV, spread 0.143 (4.090)
r²SCAN+rVV10 direct gap: 4.031 eV, spread 0.142 (4.120)
gap in the hybrid: 6.075 eV, spread 0.178 (6.186)
mean inverse hole mass: 0.33 per electron mass, spread 0.13 (0.25)
mean inverse electron mass: 0.24 per electron mass, spread 0.07 (0.29)

Polymorph F4 at 600 K: F4-a 54%, F4-b 46%. That is 2.0 effective orderings, and DFT moved 42% of the weight.
volume: 16.43 Å³/atom, spread 0.05 (16.47)
r²SCAN+rVV10 gap: 3.949 eV, spread 0.158 (4.080)
r²SCAN+rVV10 direct gap: 3.979 eV, spread 0.156 (4.109)
gap in the hybrid: 6.010 eV, spread 0.196 (6.173)
mean inverse hole mass: 0.38 per electron mass, spread 0.14 (0.26)
mean inverse electron mass: 0.21 per electron mass, spread 0.08 (0.28)

Polymorph F4 at 750 K: F4-b 59%, F4-a 41%. That is 1.9 effective orderings, and DFT moved 47% of the weight.
volume: 16.41 Å³/atom, spread 0.05 (16.46)
r²SCAN+rVV10 gap: 3.907 eV, spread 0.156 (4.056)
r²SCAN+rVV10 direct gap: 3.937 eV, spread 0.154 (4.085)
gap in the hybrid: 5.957 eV, spread 0.194 (6.143)
mean inverse hole mass: 0.41 per electron mass, spread 0.14 (0.28)
mean inverse electron mass: 0.19 per electron mass, spread 0.08 (0.27)

Polymorph F4 at 900 K: F4-b 69%, F4-a 31%. That is 1.7 effective orderings, and DFT moved 46% of the weight.
volume: 16.40 Å³/atom, spread 0.05 (16.45)
r²SCAN+rVV10 gap: 3.874 eV, spread 0.146 (4.018)
r²SCAN+rVV10 direct gap: 3.905 eV, spread 0.145 (4.048)
gap in the hybrid: 5.917 eV, spread 0.181 (6.096)
mean inverse hole mass: 0.44 per electron mass, spread 0.13 (0.32)
mean inverse electron mass: 0.18 per electron mass, spread 0.07 (0.25)

Polymorph F4 at 1050 K: F4-b 77%, F4-a 23%. That is 1.6 effective orderings, and DFT moved 39% of the weight.
volume: 16.39 Å³/atom, spread 0.04 (16.44)
r²SCAN+rVV10 gap: 3.849 eV, spread 0.133 (3.973)
r²SCAN+rVV10 direct gap: 3.880 eV, spread 0.132 (4.003)
gap in the hybrid: 5.886 eV, spread 0.165 (6.040)
mean inverse hole mass: 0.46 per electron mass, spread 0.12 (0.36)
mean inverse electron mass: 0.16 per electron mass, spread 0.07 (0.23)

Polymorph F4 at 1200 K: F4-b 83%, F4-a 17%. That is 1.4 effective orderings, and DFT moved 31% of the weight.
volume: 16.39 Å³/atom, spread 0.04 (16.42)
r²SCAN+rVV10 gap: 3.831 eV, spread 0.120 (3.929)
r²SCAN+rVV10 direct gap: 3.862 eV, spread 0.119 (3.959)
gap in the hybrid: 5.864 eV, spread 0.149 (5.985)
mean inverse hole mass: 0.48 per electron mass, spread 0.11 (0.39)
mean inverse electron mass: 0.15 per electron mass, spread 0.06 (0.20)

Polymorph F4 at 1500 K: F4-b 90%, F4-a 10%. That is 1.2 effective orderings, and DFT moved 17% of the weight.
volume: 16.38 Å³/atom, spread 0.03 (16.40)
r²SCAN+rVV10 gap: 3.809 eV, spread 0.097 (3.864)
r²SCAN+rVV10 direct gap: 3.841 eV, spread 0.096 (3.895)
gap in the hybrid: 5.837 eV, spread 0.120 (5.905)
mean inverse hole mass: 0.50 per electron mass, spread 0.09 (0.45)
mean inverse electron mass: 0.14 per electron mass, spread 0.05 (0.17)

Polymorph F4 at 1800 K: F4-b 93%, F4-a 6.9%. That is 1.1 effective orderings, and DFT moved 10% of the weight.
volume: 16.38 Å³/atom, spread 0.03 (16.39)
r²SCAN+rVV10 gap: 3.798 eV, spread 0.080 (3.829)
r²SCAN+rVV10 direct gap: 3.830 eV, spread 0.079 (3.861)
gap in the hybrid: 5.823 eV, spread 0.100 (5.861)
mean inverse hole mass: 0.51 per electron mass, spread 0.07 (0.48)
mean inverse electron mass: 0.14 per electron mass, spread 0.04 (0.15)

The average r²SCAN+rVV10 gap of polymorph F1 at 300 K, as each ordering's share times its value:
F1-1: 0.4207 × 4.163 = 1.7516
F1-24: 0.2880 × 4.191 = 1.2069
F1-209: 0.2221 × 4.148 = 0.9212
S18: 0.0692 × 4.137 = 0.2863
The sum is 4.1659 over shares of 1.0000, which gives 4.166 eV.

The average r²SCAN+rVV10 gap of polymorph F1 at 900 K, as each ordering's share times its value:
F1-209: 0.8217 × 4.148 = 3.4082
F1-24: 0.1544 × 4.191 = 0.6470
F1-1: 0.0147 × 4.163 = 0.0611
S18: 0.0092 × 4.137 = 0.0382
The sum is 4.1545 over shares of 1.0000, which gives 4.154 eV.

The average r²SCAN+rVV10 gap of polymorph F2 at 300 K, as each ordering's share times its value:
F2-1: 0.6263 × 4.144 = 2.5956
F2-99: 0.3327 × 4.052 = 1.3480
F2-332: 0.0401 × 4.086 = 0.1641
F2-712: 0.0008 × 4.188 = 0.0035
The sum is 4.1112 over shares of 1.0000, which gives 4.111 eV.

The average r²SCAN+rVV10 gap of polymorph F2 at 900 K, as each ordering's share times its value:
F2-332: 0.3788 × 4.086 = 1.5478
F2-99: 0.2984 × 4.052 = 1.2090
F2-712: 0.2607 × 4.188 = 1.0919
F2-1: 0.0621 × 4.144 = 0.2575
The sum is 4.1062 over shares of 1.0000, which gives 4.106 eV.

The average r²SCAN+rVV10 gap of polymorph F3 at 300 K, as each ordering's share times its value:
F3-89: 0.5716 × 3.974 = 2.2716
F3-376: 0.2106 × 3.946 = 0.8310
F3-1: 0.1789 × 3.987 = 0.7132
F3-920: 0.0389 × 4.057 = 0.1580
The sum is 3.9739 over shares of 1.0000, which gives 3.974 eV.

The average r²SCAN+rVV10 gap of polymorph F3 at 900 K, as each ordering's share times its value:
F3-376: 0.3753 × 3.946 = 1.4810
F3-920: 0.3389 × 4.057 = 1.3748
F3-89: 0.2566 × 3.974 = 1.0198
F3-1: 0.0292 × 3.987 = 0.1164
The sum is 3.9920 over shares of 1.0000, which gives 3.992 eV.

The average r²SCAN+rVV10 gap of polymorph F4 at 300 K, as each ordering's share times its value:
F4-a: 0.8999 × 4.093 = 3.6830
F4-b: 0.1001 × 3.776 = 0.3780
The sum is 4.0610 over shares of 1.0000, which gives 4.061 eV.

The average r²SCAN+rVV10 gap of polymorph F4 at 900 K, as each ordering's share times its value:
F4-b: 0.6926 × 3.776 = 2.6155
F4-a: 0.3074 × 4.093 = 1.2581
The sum is 3.8736 over shares of 1.0000, which gives 3.874 eV.

The mean density of states of polymorph F1 at 300 K, per eV and atom, every 0.2 eV from -8 eV, with each ordering's valence top or Fermi level at 0:
0.00 0.00 0.00 0.00 0.00 0.02 0.21 0.10 0.00 0.00 0.01 0.28 0.95 1.02 0.67 0.60 0.70 0.46 0.56 0.51 0.21 0.02 0.00 0.00 0.00 0.07 0.43 0.75 1.01 1.09 0.64 0.53 0.98 1.32 1.28 1.21 0.85 0.69 0.59 0.41 0.17 0.01 0.00 0.00 0.00 0.00 0.00 0.00 0.00 0.00 0.00 0.00 0.00 0.00 0.00 0.00 0.00 0.00 0.00 0.00 0.02 0.21 0.32 0.30 0.28 0.33 0.36 0.34 0.39 0.43 0.46

The mean density of states of polymorph F1 at 900 K, per eV and atom, every 0.2 eV from -8 eV, with each ordering's valence top or Fermi level at 0:
0.00 0.00 0.00 0.00 0.00 0.02 0.22 0.09 0.00 0.00 0.00 0.25 0.97 1.04 0.66 0.60 0.69 0.46 0.57 0.56 0.19 0.01 0.00 0.00 0.00 0.06 0.43 0.75 0.99 1.10 0.66 0.52 0.95 1.33 1.27 1.23 0.83 0.70 0.63 0.40 0.16 0.01 0.00 0.00 0.00 0.00 0.00 0.00 0.00 0.00 0.00 0.00 0.00 0.00 0.00 0.00 0.00 0.00 0.00 0.00 0.02 0.21 0.32 0.29 0.29 0.33 0.37 0.37 0.37 0.42 0.44

The mean density of states of polymorph F2 at 300 K, per eV and atom, every 0.2 eV from -8 eV, with each ordering's valence top or Fermi level at 0:
0.00 0.00 0.00 0.00 0.02 0.13 0.13 0.06 0.00 0.00 0.01 0.29 0.91 0.96 0.69 0.70 0.73 0.45 0.57 0.49 0.19 0.02 0.00 0.00 0.00 0.08 0.43 0.74 1.00 1.04 0.71 0.59 0.99 1.19 1.25 1.19 0.90 0.68 0.57 0.46 0.18 0.01 0.00 0.00 0.00 0.00 0.00 0.00 0.00 0.00 0.00 0.00 0.00 0.00 0.00 0.00 0.00 0.00 0.00 0.00 0.05 0.22 0.29 0.31 0.30 0.33 0.35 0.36 0.37 0.44 0.45

The mean density of states of polymorph F2 at 900 K, per eV and atom, every 0.2 eV from -8 eV, with each ordering's valence top or Fermi level at 0:
0.00 0.00 0.00 0.00 0.02 0.12 0.14 0.05 0.00 0.00 0.01 0.29 0.92 0.97 0.70 0.71 0.71 0.45 0.58 0.50 0.16 0.01 0.00 0.00 0.00 0.07 0.46 0.77 0.98 1.04 0.67 0.61 0.99 1.21 1.29 1.18 0.87 0.67 0.56 0.43 0.19 0.01 0.00 0.00 0.00 0.00 0.00 0.00 0.00 0.00 0.00 0.00 0.00 0.00 0.00 0.00 0.00 0.00 0.00 0.00 0.05 0.19 0.27 0.32 0.33 0.37 0.37 0.36 0.37 0.43 0.44

The mean density of states of polymorph F3 at 300 K, per eV and atom, every 0.2 eV from -8 eV, with each ordering's valence top or Fermi level at 0:
0.00 0.00 0.00 0.00 0.00 0.01 0.12 0.17 0.03 0.00 0.01 0.18 0.78 1.05 0.79 0.68 0.71 0.46 0.54 0.52 0.19 0.08 0.00 0.00 0.00 0.03 0.33 0.74 1.02 1.01 0.74 0.57 0.97 1.19 1.25 1.15 0.80 0.74 0.73 0.48 0.23 0.01 0.00 0.00 0.00 0.00 0.00 0.00 0.00 0.00 0.00 0.00 0.00 0.00 0.00 0.00 0.00 0.00 0.00 0.01 0.09 0.17 0.23 0.31 0.31 0.31 0.41 0.41 0.41 0.42 0.42

The mean density of states of polymorph F3 at 900 K, per eV and atom, every 0.2 eV from -8 eV, with each ordering's valence top or Fermi level at 0:
0.00 0.00 0.00 0.00 0.00 0.01 0.14 0.14 0.04 0.00 0.01 0.18 0.74 1.06 0.80 0.66 0.72 0.48 0.53 0.51 0.24 0.08 0.00 0.00 0.00 0.02 0.34 0.71 1.00 1.03 0.74 0.58 0.95 1.19 1.24 1.16 0.83 0.73 0.74 0.51 0.23 0.01 0.00 0.00 0.00 0.00 0.00 0.00 0.00 0.00 0.00 0.00 0.00 0.00 0.00 0.00 0.00 0.00 0.00 0.00 0.08 0.18 0.23 0.31 0.31 0.31 0.40 0.41 0.42 0.42 0.41

The mean density of states of polymorph F4 at 300 K, per eV and atom, every 0.2 eV from -8 eV, with each ordering's valence top or Fermi level at 0:
0.00 0.00 0.02 0.17 0.14 0.00 0.00 0.00 0.00 0.04 0.32 0.73 0.75 0.75 0.71 0.70 0.56 0.55 0.47 0.24 0.16 0.02 0.00 0.01 0.09 0.37 0.76 0.99 1.05 0.75 0.66 0.86 1.13 1.25 1.20 0.86 0.62 0.47 0.42 0.38 0.14 0.01 0.00 0.00 0.00 0.00 0.00 0.00 0.00 0.00 0.00 0.00 0.00 0.00 0.00 0.00 0.00 0.00 0.00 0.02 0.08 0.27 0.29 0.31 0.42 0.52 0.49 0.47 0.47 0.55 0.51

The mean density of states of polymorph F4 at 900 K, per eV and atom, every 0.2 eV from -8 eV, with each ordering's valence top or Fermi level at 0:
0.00 0.00 0.09 0.15 0.09 0.00 0.00 0.00 0.02 0.26 0.56 0.69 0.67 0.67 0.65 0.65 0.56 0.50 0.41 0.24 0.10 0.01 0.00 0.04 0.20 0.53 0.84 1.04 0.95 0.67 0.76 1.01 1.17 1.18 1.05 0.78 0.60 0.42 0.36 0.29 0.09 0.00 0.00 0.00 0.00 0.00 0.00 0.00 0.00 0.00 0.00 0.00 0.00 0.00 0.00 0.00 0.00 0.00 0.01 0.10 0.17 0.26 0.27 0.33 0.43 0.49 0.47 0.50 0.50 0.52 0.48

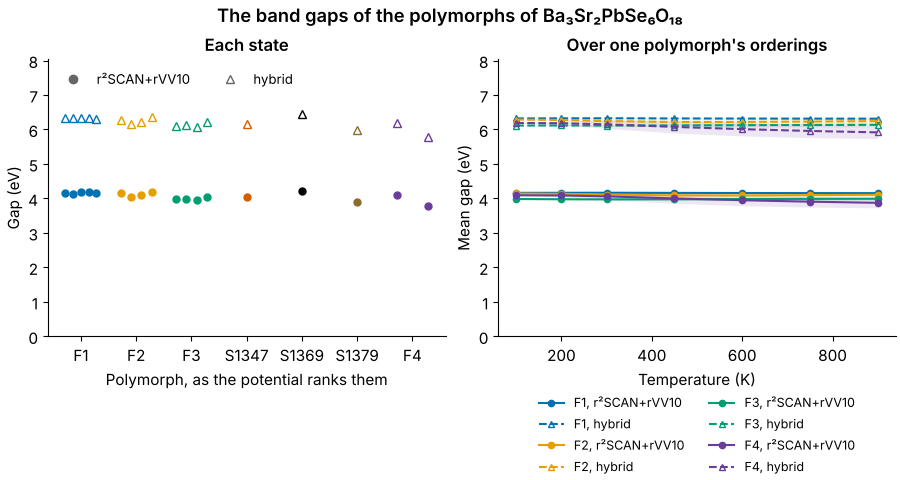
Left, the gaps of each polymorph's states that have DFT, with the hybrid's as triangles; in r²SCAN+rVV10 F1 has 4.14 to 4.19 eV, counting the cell that began quasirandom. Right, each polymorph with shared sites averaged over its own static orderings alone, with their spread shaded. In r²SCAN+rVV10 F1 has 4.17 eV at 300 K and 4.15 at 900 K; F2 has 4.11 eV at 300 K and 4.11 at 900 K; F3 has 3.97 eV at 300 K and 3.99 at 900 K; F4 has 4.06 eV at 300 K and 3.87 at 900 K.

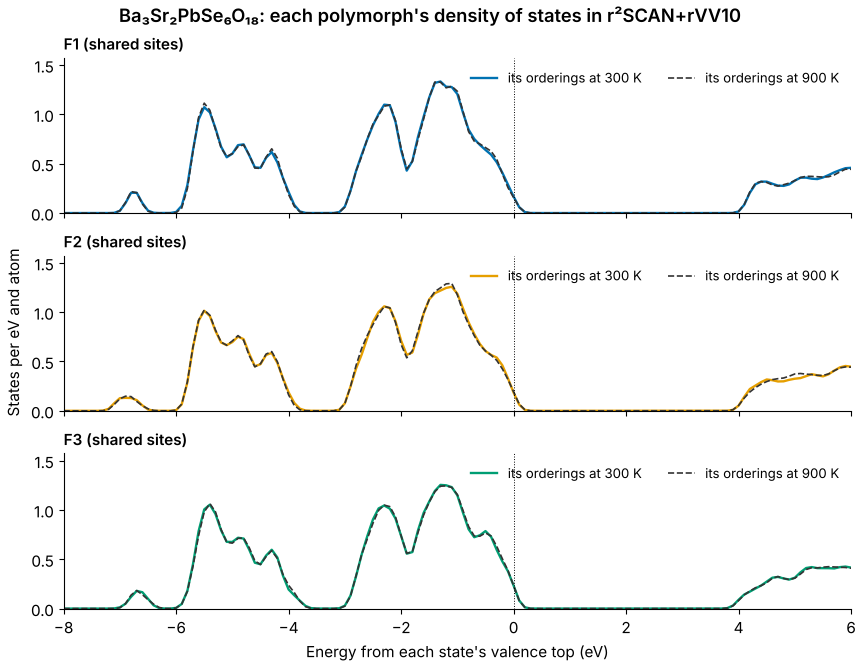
The density of states of F1, F2 and F3, the lowest 3 polymorphs in the potential at 300 K that have DFT. F1, F2 and F3 are each averaged over its own static orderings, as weighted at 300 and 900 K. Each state's valence top is put at 0, and each is smeared by 0.1 eV.

A check of the orderings' shares in the averages from VASP (r2SCAN+rVV10), printed by the script:
polymorph F4:
     state meV/atom  used 300 K  corrected  used 900 K  corrected
      F4-a     64.3       0.900      1.000       0.307      0.775
      F4-b     69.9       0.100      0.000       0.693      0.225
mean gap at 300 K: used 4.061, corrected 4.093 eV
mean volume at 300 K: used 16.466, corrected 16.477 Å³/atom
free energy above the lowest polymorph at 300 K: used 63.2, corrected 61.2 meV/atom
Each ordering's weight goes to the DFT state nearest to it in the potential's energy. The shares used in the other outputs took the states' energies after a further relaxation, which the orderings hadn't had, and so misplace weight. The corrected ones take the search's energies for both.
